# Growing a film: the amorphous limit and substrates: KH2Pb2AuO4, polymorph F3

The nominal charges in KH2Pb2AuO4 are K +1, H +1, Pb +2, Au +1 and O -2.

Five copies of S1, of 120 atoms each, were melted in the learned potential at 2000 K, which is superheated and no melting point, and held there for 8 ps. Each liquid was relaxed as it stood, and also cooled from 1500 to 400 K at 34.4 K/ps and then relaxed.

To melt it, the crystal was expanded and heated in steps. The slowest element's mean square displacement in each step, as the median of the five, and then in each held liquid over its second half:
```
1200 K  0.81 Å²
1600 K  1.98 Å²
2000 K  5.28 Å²
in the liquids: 9.2 12.3 12.2 7.7 7.7 Å²
```

Energies in meV/atom at 0 K. Strongest Bragg peak (S1 has 0.60; above 0.5 not counted as a glass). Share of the nominal anions bonded to another one.
```
melt  quench   E - E(S1)  V/V(S1)  Bragg peak  paired anions
   1  at once     +103.2     1.15        0.17           0.00  not fully relaxed
   2  at once      +94.0     1.10        0.20           0.00
   3  at once      +88.4     1.09        0.15           0.00
   4  at once      +98.1     1.10        0.16           0.00
   5  at once     +107.3     1.07        0.17           0.00
   1  cooled       +56.7     1.11        0.14           0.00
   2  cooled       +56.2     1.13        0.15           0.00
   3  cooled       +59.2     1.11        0.15           0.00
   4  cooled       +63.8     1.13        0.19           0.00
   5  cooled       +65.6     1.11        0.16           0.00
at once: 5 glasses, lowest +88.4, mean +98.2, standard deviation 7.4
cooled: 5 glasses, lowest +56.2, mean +60.3, standard deviation 4.2
```

The samples are small and were cooled in picoseconds, so a real amorphous film would lie lower, and the limit is an upper bound. The standard deviation is between melts, and leaves out the error of the potential. Only lattices were compared, with nothing calculated of the interface or of reactions at it. Matches in large cells often arise by chance.

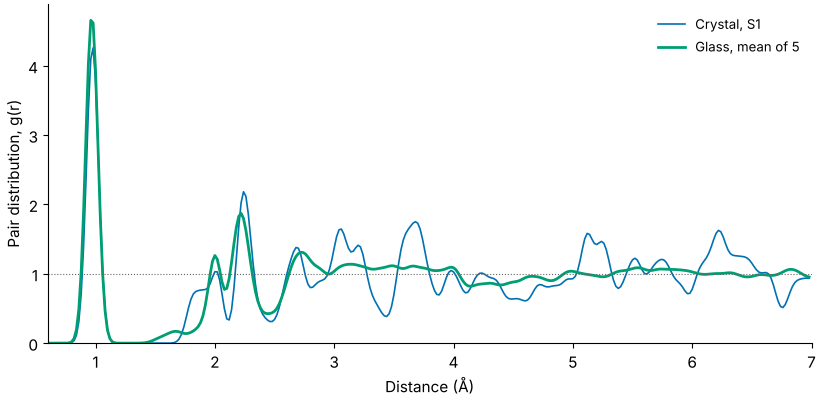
The pair distribution of all atoms in S1 and in the cooled glasses, broadened by 0.05 Å.

Each close polymorph's matches follow. Planes are indexed in the conventional cell on the first line, and a positive strain stretches the film.

```
F3: P2_1, a b c 8.781 4.786 15.228, angles 90.0 92.2 90.0, from DFT, at this ordering's positions with shared sites taken as one
substrate  face        film plane  cells, film:substrate  area (Å²)  film's strains (%)
Al2O3      (0 1 -1 2)  (1 0 0)                       1:3       72.9  +0.81 -0.77
Pt         (1 1 1)     (1 0 -2)                     1:16      106.9  +0.52 -2.57
substrates that match: 2 of 29
```

```
S25: P1, a b c 8.616 8.840 9.573, angles 92.2 90.5 119.0, from DFT
substrate  face        film plane  cells, film:substrate  area (Å²)  film's strains (%)
Cu         (1 1 1)     (0 0 1)                      1:12       65.9  +1.23 -2.28
BaF2       (1 1 1)     (0 0 1)                       1:4       65.8  +1.21 -2.30
Au         (1 1 1)     (0 0 1)                       1:9       65.6  +1.02 -2.48
LiNbO3     (0 0 0 1)   (0 0 1)                       1:3       68.0  +2.83 -0.73
MgO        (1 1 0)     (0 1 -1)                      1:8       99.2  -1.35 -2.87
substrates that match: 5 of 29
```

```
F2: P2_1, a b c 8.254 5.139 8.407, angles 90.0 116.1 90.0, from DFT, at this ordering's positions with shared sites taken as one
substrate  face        film plane  cells, film:substrate  area (Å²)  film's strains (%)
LiNbO3     (0 0 0 1)   (1 0 -1)                      1:2       45.3  +0.48 -0.47
MgO        (1 1 1)     (1 0 -1)                      1:6       45.5  +0.72 -0.23
Cu         (1 1 1)     (1 0 -1)                      1:8       43.9  -1.08 -2.02
Au         (1 1 1)     (1 0 -1)                      1:6       43.7  -1.29 -2.22
Al2O3      (0 1 -1 2)  (1 0 1)                       1:3       72.9  +0.79 -0.43
GaP        (1 1 1)     (1 0 -1)                      2:7       89.7  -0.06 -1.01
substrates that match: 9 of 29, the first 6 shown
```

```
F1: Pc, a b c 8.282 5.134 16.786, angles 90.0 116.1 90.0, from DFT, at this ordering's positions with shared sites taken as one
substrate  face        film plane  cells, film:substrate  area (Å²)  film's strains (%)
Cu         (1 1 1)     (1 0 -2)                     1:16       87.8  -1.17 -1.92
MgO        (1 1 1)     (1 0 -1)                     1:10       75.9  -0.13 -1.99
Au         (1 1 1)     (1 0 -2)                     1:12       87.5  -1.38 -2.12
LiNbO3     (0 0 0 1)   (1 0 -2)                      1:4       90.6  +0.39 -0.36
substrates that match: 4 of 29
```

```
S14: P1, a b c 5.227 8.202 14.959, angles 90.4 90.6 90.7, from DFT
substrate  face        film plane  cells, film:substrate  area (Å²)  film's strains (%)
MgO        (1 1 1)     (0 1 0)                      1:10       75.9  -0.80 -2.13
LaAlO3     (0 1 -1 2)  (0 0 1)                       2:3       85.8  +2.30 -2.22
AlN        (0 0 0 1)   (0 1 2)                      1:14      116.6  +2.78 -2.54
SiC        (0 0 0 1)   (0 1 -2)                     1:14      114.6  +2.01 -2.88
substrates that match: 4 of 29
```

```
S15: P1, a b c 5.220 8.172 14.994, angles 90.5 92.6 90.4, from DFT
substrate  face        film plane  cells, film:substrate  area (Å²)  film's strains (%)
LaAlO3     (0 1 -1 2)  (0 0 1)                       2:3       85.8  +2.37 -1.81
substrates that match: 1 of 29
```

```
S80: P1, a b c 5.198 5.561 34.130, angles 89.8 87.4 89.3, from DFT
substrates that match: 0 of 29
```

```
S18: P1, a b c 5.220 8.185 14.984, angles 90.4 90.0 91.0, from DFT
substrate  face        film plane  cells, film:substrate  area (Å²)  film's strains (%)
MgO        (1 1 1)     (0 1 0)                      1:10       75.9  -1.22 -1.78
LaAlO3     (0 1 -1 2)  (0 0 1)                       2:3       85.8  +2.50 -2.08
SiC        (0 0 0 1)   (0 1 0)                      1:10       81.8  +2.58 +1.99
AlN        (0 0 0 1)   (0 1 2)                      1:14      116.6  +2.97 -2.61
substrates that match: 4 of 29
```

```
S127: P2_1, a b c 5.215 5.598 11.327, angles 90.0 95.6 90.0, from DFT
substrate  face        film plane  cells, film:substrate  area (Å²)  film's strains (%)
ZnO        (0 0 0 1)   (1 0 1)                       1:8       72.3  +0.02 -0.04
KTaO3      (0 0 1)     (1 0 0)                       1:4       63.4  +0.59 -0.57
LiF        (0 0 1)     (1 0 0)                       1:8       63.3  +0.47 -0.69
GaAs       (0 0 1)     (1 0 0)                       1:4       63.8  +0.92 -0.25
Ge         (0 0 1)     (1 0 0)                       1:4       63.9  +1.00 -0.17
MgAl2O4    (0 0 1)     (1 0 0)                       1:2       65.0  +1.86 +0.68
substrates that match: 12 of 29, the first 6 shown
```

```
S22: P1, a b c 5.218 8.163 15.041, angles 90.6 91.8 90.6, from DFT
substrate  face        film plane  cells, film:substrate  area (Å²)  film's strains (%)
LaAlO3     (0 1 -1 2)  (0 0 1)                       2:3       85.8  +2.45 -1.73
MgO        (1 1 0)     (0 1 2)                       1:9      111.5  -1.35 -2.87
SiC        (0 0 0 1)   (0 1 -2)                     1:14      114.6  +2.48 -2.96
substrates that match: 3 of 29
```

```
S197: P1, a b c 5.177 5.687 10.990, angles 90.9 93.3 90.2, from DFT
substrate  face        film plane  cells, film:substrate  area (Å²)  film's strains (%)
Au         (1 1 1)     (0 0 1)                       1:4       29.2  +2.04 -2.94
GaAs       (1 1 0)     (1 0 -1)                      1:3       67.7  +1.30 -1.00
KTaO3      (1 1 0)     (1 0 -1)                      1:3       67.3  +0.98 -1.32
Ge         (1 1 0)     (1 0 -1)                      1:3       67.8  +1.39 -0.92
LiF        (0 0 1)     (1 0 0)                       1:8       63.3  +2.56 -1.28
NaCl       (0 0 1)     (1 0 0)                       1:4       61.6  +1.22 -2.56
substrates that match: 6 of 29
```

```
S241: P1, a b c 7.629 7.689 11.062, angles 94.6 92.0 94.7, from DFT
substrate  face        film plane  cells, film:substrate  area (Å²)  film's strains (%)
GaP        (1 1 0)     (0 1 0)                       1:4       83.7  +1.80 -2.55
Si         (1 1 0)     (0 1 0)                       1:4       83.5  +1.71 -2.63
MgO        (1 1 1)     (1 0 1)                      1:14      106.3  +2.19 -0.99
Au         (1 1 1)     (1 0 1)                      1:14      102.1  +0.15 -2.96
Cu         (1 1 1)     (0 0 1)                      2:21      115.3  -0.40 -0.99
substrates that match: 5 of 29
```

Those substrates' conventional cells, in Å, as relaxed in r²SCAN+rVV10:
```
Al2O3    R-3c      4.750 4.750 12.962
Pt       Fm-3m     3.929 3.929 3.929
Cu       Fm-3m     3.561 3.561 3.561
BaF2     Fm-3m     6.166 6.166 6.166
Au       Fm-3m     4.103 4.103 4.103
LiNbO3   R3c       5.115 5.115 13.844
MgO      Fm-3m     4.187 4.187 4.187
GaP      F-43m     5.439 5.439 5.439
LaAlO3   R-3c      5.351 5.351 13.075
AlN      P6_3mc    3.101 3.101 4.969
SiC      P6_3mc    3.074 3.074 10.063
ZnO      P6_3mc    3.231 3.231 5.201
KTaO3    Pm-3m     3.982 3.982 3.982
LiF      Fm-3m     3.977 3.977 3.977
GaAs     F-43m     5.649 5.649 5.649
Ge       Fd-3m     5.654 5.654 5.654
MgAl2O4  Fd-3m     8.064 8.064 8.064
NaCl     Fm-3m     5.551 5.551 5.551
Si       Fd-3m     5.434 5.434 5.434
```
